# Bound pairs of defects: Dy3Au4F13, polymorph S1

The nominal charges in Dy3Au4F13 are Dy +3, Au +1 and F -1.

Defects of opposite charge attract, and two antisites that undo each other can sit side by side. So the cheapest neutral exchanges or pairs of vacancies were put in one cell and relaxed, the first on its chosen site and the second on the nearest site of its kind. A vacancy near its own interstitial wasn't tried. Such a pair may heal, but where it doesn't it can be much cheaper than the two apart. Such a cell is neutral, but its dipole still meets its images. That is taken away as for two point charges, of the size that the two have when apart, in the static permittivity, and half of it joins the error bar, taken at their nominal charges if those are larger.

The supercell of 80 atoms, the settings of VASP's r²SCAN+rVV10, the formation energy and the crystal's chemical potentials are those of the native point defects. There the perfect cell's energy was −1574.6871 eV, and HSE06's band edges gave E_v = 0.959 eV and a gap of 0.74 eV.

The charge corrections rest on a permittivity of 14 that was only roughly fitted to the supercells' potentials, whose error adds 0.045 q² eV to each error bar in quadrature.

## The Au vacancy with the F vacancy

The two sites are 2.94 Å apart in the perfect crystal. VASP printed this energy after each step of the relaxation, in eV, and then these last iterations.

```
   1 F= -.15165573E+04 E0= -.15165573E+04  d E =-.982424E-15
   1 F= -.15167466E+04 E0= -.15167466E+04  d E =-.151675E+04
   2 F= -.15168840E+04 E0= -.15168840E+04  d E =-.151688E+04
   3 F= -.15169291E+04 E0= -.15169291E+04  d E =-.151693E+04
   4 F= -.15169440E+04 E0= -.15169440E+04  d E =-.151694E+04
   5 F= -.15169520E+04 E0= -.15169520E+04  d E =-.151695E+04
   6 F= -.15169552E+04 E0= -.15169552E+04  d E =-.151696E+04
   7 F= -.15169569E+04 E0= -.15169569E+04  d E =-.151696E+04
   1 F= -.15169582E+04 E0= -.15169582E+04  d E =-.429159E-12

       N       E                     dE             d eps       ncg     rms          rms(c)
...
DAV:   8    -0.151695982022E+04    0.46978E-02   -0.19669E-02   696   0.483E-01    0.225E-01
DAV:   9    -0.151695879540E+04    0.10248E-02   -0.36987E-03   840   0.328E-01    0.206E-01
DAV:  10    -0.151695922708E+04   -0.43168E-03   -0.10563E-02   664   0.389E-01    0.221E-01
DAV:  11    -0.151695833878E+04    0.88830E-03   -0.26683E-03   664   0.232E-01    0.897E-02
DAV:  12    -0.151695821096E+04    0.12782E-03   -0.16027E-03   680   0.105E-01    0.794E-02
DAV:  13    -0.151695820461E+04    0.63440E-05   -0.17447E-04   328   0.518E-02
   1 F= -.15169582E+04 E0= -.15169582E+04  d E =-.429159E-12

  free  energy   TOTEN  =     -1516.95820461 eV
  energy  without entropy=    -1516.95820461  energy(sigma->0) =    -1516.95820461
```

With the other k-point the same atoms gave this.

```
   1 F= -.15156288E+04 E0= -.15156288E+04  d E =-.783975E-04
```

Among the native defects, the two relaxed states gave these values.

| State | E_defect − E_perfect (eV) | Far atoms' constant (V) | E_corr (eV) | E_f against the pure elements, at E_F = 0 (eV) |
|---|---|---|---|---|
| Au vacancy at −1 | 53.216 | 0.262 | 0.353 | 2.23 |
| F vacancy at +1 | 2.894 | 0.059 | 0.032 | 1.03 |

The pair's cell lies −1516.9582 − (−1574.6871) = 57.729 eV from the perfect one, and its largest force ended at 0.034 eV/Å. The relaxation and the second sampling of k took 26 min of wall time on 16 CPU cores. Far apart the two are cheapest at charges −1 and +1, where they cost (53.216) + (0.353) + (2.894) + (0.032) = 56.496 eV, counting each one's difference and its correction. Two such point charges attract by 0.333 eV among their images and by 0.352 eV alone, so −0.019 eV is added to the pair's cell. Their binding energy is 56.496 − (57.710) = −1.21 ± 0.42 eV, where a positive value means that they attract. The error bar covers the k-points, the corrections and the three relaxations, and leaves out strain between images and the functional. With the removed atoms returned to their reservoirs, the pair costs 3.08 eV when fixed by the rival phases.

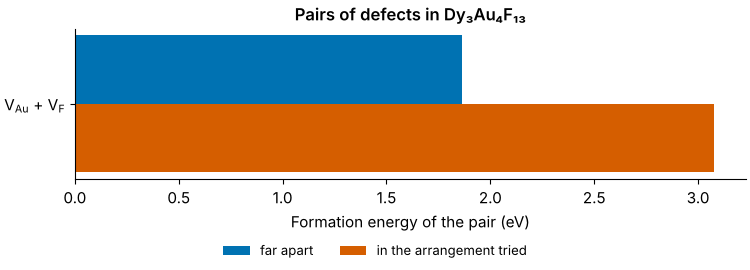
Each neutral pair's formation energy with its two defects far apart, and with the second on the nearest site of its kind to the first one's chosen site, which needn't be the closest pair in the crystal. The difference is their binding energy. A subscript is the site.

One arrangement of each pair was tried: the first defect on its chosen site, and the second on the nearest to that, which needn't be its own best. Another may bind more strongly.
